# Adsorption of small molecules: CeCr2AgO8, polymorph S1

The nominal charges in CeCr2AgO8 are Ce +3, Cr +6, Ag +1 and O -2.

## Set-up

The slabs are cut from polymorph S1, as DFT relaxed it. Its indices are those of the surface energies.

The adsorption energy is E = E_both − E_slab − E_molecule, which is negative where the molecule binds. It bears on how the crystal takes to air, and on its use as a sensor or a catalyst.

The face is (001), on its best cut. It is in a slab of 96 atoms whose surface cell is 11.53 by 6.79 Å at 97.9°, with one molecule in it. The sites are searched in PET-MAD, an open machine-learned potential trained on r²SCAN, with the D3 dispersion correction added. D3 alone treats Cr as Cu. In each try the molecule is turned at random, lowered at a random place until it touches, and relaxed together with 8 of the slab's atoms. Those over 4 Å under the top are held. So are the magnetic atoms and their nearest neighbours, out to 1.15 times each one's shortest distance, where PET-OMat had relaxed them, since PET-MAD has no spin. Any binding to them is therefore unsure, in either direction. Water is also started split, as OH and H. A molecule counts as split if its own bonds have changed. After each try the molecule is taken away and the face relaxed again. If that lies over 0.05 eV under the clean face, the molecule has also set off a change of the face, and E_slab is the changed face's energy. A try doesn't count if it gains over 6 eV, if it only swaps an H with the slab, or if the molecule or a piece of it ends over 4.5 Å from the slab.

## The search

PET-MAD returned −798.3329 eV for the clean slab, and the following for the molecules alone.

| Molecule | Energy (eV) | Bonds (Å) |
| --- | --- | --- |
| H₂O | −15.3019 | O–H 0.96, O–H 0.96 |
| CO₂ | −24.7570 | C–O 1.16, C–O 1.16 |
| CO | −16.0395 | O–C 1.13 |
| NH₃ | −20.7768 | N–H 1.01, N–H 1.01, N–H 1.01 |

### H₂O

The contacts are the shortest distance from each of the molecule's elements to the slab, and name the molecule's atom first. The height is its mean above the face's outermost atom.

| Started | Ended | Energy (eV) | E_slab (eV) | Adsorption energy (eV) | Its bonds (Å) | Closest contacts (Å) | Height (Å) | Face's largest move (Å) | Counts |
| --- | --- | --- | --- | --- | --- | --- | --- | --- | --- |
| split | whole | −814.4704 | −798.3329 | −0.835 | O–H 0.97, O–H 0.97 | H–O 2.05, O–Ag 2.34 | −0.20 | 0.31 | yes |
| whole | whole | −814.4695 | −798.3329 | −0.835 | O–H 0.96, O–H 0.97 | H–O 2.08, O–Ag 2.34 | −0.22 | 0.30 | yes |
| whole | whole | −814.4683 | −798.3329 | −0.833 | O–H 0.97, O–H 0.97 | H–O 2.04, O–Ag 2.34 | −0.31 | 0.32 | yes |
| split | whole | −814.4389 | −798.3329 | −0.804 | O–H 0.96, O–H 0.96 | O–Ag 2.45, H–O 2.52 | −0.69 | 0.23 | yes |
| split | whole | −814.4383 | −798.3329 | −0.803 | O–H 0.96, O–H 0.96 | O–Ag 2.45, H–O 2.53 | −0.69 | 0.23 | yes |
| whole | whole | −814.4378 | −798.3329 | −0.803 | O–H 0.96, O–H 0.96 | O–Ag 2.44, H–O 2.58 | −0.72 | 0.23 | yes |
| whole | whole | −814.4377 | −798.3329 | −0.803 | O–H 0.96, O–H 0.96 | O–Ag 2.46, H–O 2.54 | −0.69 | 0.26 | yes |
| split | whole | −814.4261 | −798.3329 | −0.791 | O–H 0.96, O–H 0.96 | H–O 2.33, O–Ag 2.40 | −0.66 | 0.22 | yes |
| whole | whole | −814.4220 | −798.3329 | −0.787 | O–H 0.96, O–H 0.97 | H–O 1.86, O–Ag 2.37 | −0.53 | 0.24 | yes |
| split | whole | −814.4209 | −798.3329 | −0.786 | O–H 0.96, O–H 0.97 | H–O 1.85, O–Ag 2.36 | −0.53 | 0.20 | yes |
| whole | whole | −814.4199 | −798.3329 | −0.785 | O–H 0.96, O–H 0.97 | H–O 1.88, O–Ag 2.39 | −0.55 | 0.27 | yes |
| whole | whole | −814.4194 | −798.3329 | −0.785 | O–H 0.96, O–H 0.97 | H–O 1.84, O–Ag 2.36 | −0.48 | 0.23 | yes |
| split | whole | −814.4187 | −798.3329 | −0.784 | O–H 0.96, O–H 0.97 | H–O 1.87, O–Ag 2.40 | −0.56 | 0.28 | yes |
| whole | whole | −814.4174 | −798.3329 | −0.783 | O–H 0.96, O–H 0.97 | H–O 1.88, O–Ag 2.40 | −0.56 | 0.30 | yes |
| whole | whole | −814.4124 | −798.3329 | −0.778 | O–H 0.96, O–H 0.96 | O–Ag 2.41, H–O 2.45 | −0.43 | 0.38 | yes |
| split | whole | −814.4117 | −798.3329 | −0.777 | O–H 0.96, O–H 0.97 | H–O 2.36, O–Ag 2.40 | −0.36 | 0.37 | yes |
| whole | whole | −814.4106 | −798.3329 | −0.776 | O–H 0.96, O–H 0.97 | H–O 2.36, O–Ag 2.40 | −0.34 | 0.38 | yes |
| split | whole | −814.4055 | −798.3329 | −0.771 | O–H 0.96, O–H 0.97 | H–O 2.12, O–Ag 2.41 | −0.19 | 0.40 | yes |
| split | whole | −814.3563 | −798.3329 | −0.721 | O–H 0.96, O–H 0.97 | H–O 1.88, O–Ag 2.37 | −0.75 | 0.25 | yes |
| whole | whole | −814.0357 | −798.3329 | −0.401 | O–H 0.96, O–H 0.96 | H–O 2.19, O–O 2.87 | 0.55 | 0.04 | yes |
| whole | whole | −813.8825 | −798.3329 | −0.248 | O–H 0.96, O–H 0.96 | H–O 2.27, O–O 3.22 | 2.55 | 0.03 | yes |
| whole | whole | −813.8242 | −798.3329 | −0.189 | O–H 0.96, O–H 0.96 | H–O 2.17, O–O 3.13 | 2.54 | 0.02 | yes |
| whole | whole | −813.7684 | −798.3329 | −0.133 | O–H 0.96, O–H 0.96 | H–O 2.19, O–O 3.09 | 2.10 | 0.04 | yes |
| split | split | −813.2157 | −798.3329 | 0.419 | O–H 0.96 | H–O 0.97, O–Cr 1.75 | −0.32 | 0.98 | yes |
| split | split | −810.8314 | −798.3329 | 2.804 | O–H 0.97 | H–Ag 1.52, O–Ag 1.96 | −1.26 | 0.91 | yes |
| split | split | −810.2512 | −798.3329 | 3.384 | O–H 0.96 | H–Ag 1.61, O–Cr 1.98 | −1.37 | 1.01 | yes |
| split | split | −810.1711 | −798.3329 | 3.464 | O–H 0.97 | H–O 0.97, O–O 1.45 | −0.13 | 0.32 | yes |
| split | split | −809.6975 | −798.3329 | 3.937 | O–H 1.00 | O–O 1.43, H–Ag 1.59 | −1.16 | 1.26 | yes |

### CO₂

| Started | Ended | Energy (eV) | E_slab (eV) | Adsorption energy (eV) | Its bonds (Å) | Closest contacts (Å) | Height (Å) | Face's largest move (Å) | Counts |
| --- | --- | --- | --- | --- | --- | --- | --- | --- | --- |
| whole | whole | −823.7024 | −798.3329 | −0.612 | C–O 1.15, C–O 1.17 | O–Ag 2.60, C–O 3.22 | 0.12 | 0.09 | yes |
| whole | whole | −823.6854 | −798.3329 | −0.595 | C–O 1.15, C–O 1.17 | O–Ag 2.68, C–O 3.15 | 0.03 | 0.13 | yes, though still falling |
| whole | whole | −823.6834 | −798.3329 | −0.593 | C–O 1.15, C–O 1.17 | O–Ag 2.63, C–O 2.98 | 0.06 | 0.10 | yes |
| whole | whole | −823.6832 | −798.3329 | −0.593 | C–O 1.15, C–O 1.17 | O–Ag 2.64, C–O 3.03 | 0.20 | 0.13 | yes |
| whole | whole | −823.6822 | −798.3329 | −0.592 | C–O 1.15, C–O 1.17 | O–Ag 2.68, C–O 2.96 | 0.13 | 0.12 | yes |
| whole | whole | −823.6597 | −798.3329 | −0.570 | C–O 1.15, C–O 1.17 | O–Ag 2.55, C–O 2.93 | 0.39 | 0.13 | yes |
| whole | whole | −823.6485 | −798.3329 | −0.559 | C–O 1.16, C–O 1.16 | O–Ag 2.76, C–O 2.93 | 0.00 | 0.17 | yes |
| whole | whole | −823.6409 | −798.3329 | −0.551 | C–O 1.15, C–O 1.17 | O–Ag 2.65, C–O 2.81 | 0.26 | 0.14 | yes |
| whole | whole | −823.6406 | −798.3329 | −0.551 | C–O 1.15, C–O 1.17 | O–Ag 2.67, C–O 2.86 | 0.26 | 0.14 | yes |
| whole | whole | −823.6396 | −798.3329 | −0.550 | C–O 1.15, C–O 1.17 | O–Ag 2.64, C–O 2.84 | 0.24 | 0.11 | yes |
| whole | whole | −823.5178 | −798.3329 | −0.428 | C–O 1.16, C–O 1.16 | C–O 3.02, O–O 3.10 | 1.00 | 0.05 | yes |
| whole | whole | −823.4316 | −798.3329 | −0.342 | C–O 1.16, C–O 1.16 | C–O 2.92, O–O 3.06 | 2.40 | 0.04 | yes |
| whole | whole | −823.4295 | −798.3329 | −0.340 | C–O 1.16, C–O 1.16 | C–O 2.83, O–O 3.01 | 2.60 | 0.04 | yes |
| whole | whole | −823.3793 | −798.3329 | −0.289 | C–O 1.16, C–O 1.16 | C–O 2.85, O–O 3.08 | 2.39 | 0.08 | yes |

### CO

| Started | Ended | Energy (eV) | E_slab (eV) | Adsorption energy (eV) | Its bonds (Å) | Closest contacts (Å) | Height (Å) | Face's largest move (Å) | Counts |
| --- | --- | --- | --- | --- | --- | --- | --- | --- | --- |
| whole | whole | −814.9474 | −798.3329 | −0.575 | O–C 1.12 | C–Ag 2.18, O–Ag 3.28 | −0.21 | 0.37 | yes |
| whole | whole | −814.9471 | −798.3329 | −0.575 | O–C 1.12 | C–Ag 2.18, O–Ag 3.27 | −0.22 | 0.36 | yes |
| whole | whole | −814.9462 | −798.3329 | −0.574 | O–C 1.12 | C–Ag 2.19, O–Ag 3.28 | −0.27 | 0.35 | yes |
| whole | whole | −814.9350 | −798.3329 | −0.563 | O–C 1.12 | C–Ag 2.22, O–O 3.19 | −0.57 | 0.28 | yes |
| whole | whole | −814.9345 | −798.3329 | −0.562 | O–C 1.12 | C–Ag 2.23, O–O 3.21 | −0.56 | 0.29 | yes |
| whole | whole | −814.9345 | −798.3329 | −0.562 | O–C 1.12 | C–Ag 2.22, O–O 3.21 | −0.56 | 0.29 | yes |
| whole | whole | −814.9333 | −798.3329 | −0.561 | O–C 1.12 | C–Ag 2.25, O–O 3.22 | −0.71 | 0.36 | yes |
| whole | whole | −814.6618 | −798.3329 | −0.289 | O–C 1.13 | O–Ag 2.83, C–O 3.16 | 0.22 | 0.08 | yes |
| whole | whole | −814.6230 | −798.3329 | −0.251 | O–C 1.13 | O–Ag 2.99, C–O 3.38 | −0.24 | 0.10 | yes |
| whole | whole | −814.6198 | −798.3329 | −0.247 | O–C 1.13 | C–O 3.10, O–Ag 3.12 | 0.59 | 0.07 | yes |
| whole | whole | −814.5835 | −798.3329 | −0.211 | O–C 1.13 | C–O 3.08, O–O 3.18 | 1.05 | 0.06 | yes |
| whole | whole | −814.5636 | −798.3329 | −0.191 | O–C 1.13 | C–O 3.45, O–O 3.59 | 3.21 | 0.02 | yes |
| whole | whole | −814.4932 | −798.3329 | −0.121 | O–C 1.13 | C–O 3.23, O–O 3.45 | 2.76 | 0.04 | yes |
| whole | whole | −814.4887 | −798.3329 | −0.116 | O–C 1.13 | C–O 3.16, O–O 3.42 | 2.87 | 0.03 | yes |

### NH₃

| Started | Ended | Energy (eV) | E_slab (eV) | Adsorption energy (eV) | Its bonds (Å) | Closest contacts (Å) | Height (Å) | Face's largest move (Å) | Counts |
| --- | --- | --- | --- | --- | --- | --- | --- | --- | --- |
| whole | whole | −820.2982 | −798.3329 | −1.188 | N–H 1.01, N–H 1.01, N–H 1.01 | N–Ag 2.25, H–O 2.36 | −0.34 | 0.47 | yes |
| whole | whole | −820.2980 | −798.3329 | −1.188 | N–H 1.01, N–H 1.01, N–H 1.01 | N–Ag 2.26, H–O 2.40 | −0.35 | 0.46 | yes |
| whole | whole | −820.2968 | −798.3329 | −1.187 | N–H 1.01, N–H 1.01, N–H 1.01 | N–Ag 2.26, H–O 2.42 | −0.37 | 0.46 | yes |
| whole | whole | −820.2965 | −798.3329 | −1.187 | N–H 1.01, N–H 1.01, N–H 1.02 | N–Ag 2.25, H–O 2.28 | −0.29 | 0.52 | yes |
| whole | whole | −820.2427 | −798.3329 | −1.133 | N–H 1.01, N–H 1.01, N–H 1.01 | N–Ag 2.28, H–O 2.33 | −0.54 | 0.35 | yes |
| whole | whole | −820.2378 | −798.3329 | −1.128 | N–H 1.01, N–H 1.01, N–H 1.01 | N–Ag 2.28, H–O 2.37 | −0.53 | 0.34 | yes |
| whole | whole | −820.1200 | −798.3329 | −1.010 | N–H 1.01, N–H 1.01, N–H 1.02 | H–O 2.08, N–Ag 2.32 | −0.49 | 0.54 | yes |
| whole | whole | −820.1179 | −798.3329 | −1.008 | N–H 1.01, N–H 1.01, N–H 1.01 | H–O 2.14, N–Ag 2.32 | −0.45 | 0.63 | yes |
| whole | whole | −820.1097 | −798.3329 | −1.000 | N–H 1.01, N–H 1.01, N–H 1.01 | H–O 2.05, N–Ag 2.31 | −0.50 | 0.38 | yes |
| whole | whole | −819.4913 | −798.3329 | −0.382 | N–H 1.01, N–H 1.01, N–H 1.01 | H–O 2.23, N–O 2.78 | 0.66 | 0.09 | yes |
| whole | whole | −819.3589 | −798.3329 | −0.249 | N–H 1.01, N–H 1.01, N–H 1.01 | H–O 2.80, N–O 3.61 | 1.64 | 0.03 | yes |
| whole | whole | −819.3043 | −798.3329 | −0.195 | N–H 1.01, N–H 1.01, N–H 1.01 | H–O 2.90, N–O 3.48 | 2.74 | 0.05 | yes |
| whole | whole | −819.2750 | −798.3329 | −0.165 | N–H 1.01, N–H 1.02, N–H 1.02 | H–O 2.97, N–O 3.59 | 2.63 | 0.03 | yes |
| whole | whole | −819.2682 | −798.3329 | −0.158 | N–H 1.01, N–H 1.01, N–H 1.01 | H–O 3.25, N–O 3.83 | 3.31 | 0.06 | yes |

For the most strongly bound try, NH₃, E = −820.2982 − (−798.3329) − (−20.7768) = −1.188 eV. The whole search took 9 minutes on a machine with 60 CPU cores.

## Result

| Molecule | PET-MAD (eV) | Closest contacts (Å) |
| --- | --- | --- |
| NH₃ | −1.19 | N–Ag 2.25, H–O 2.36 |
| H₂O | −0.84 | H–O 2.05, O–Ag 2.34 |
| CO₂ | −0.61 | O–Ag 2.60, C–O 3.22 |
| CO | −0.57 | C–Ag 2.18, O–Ag 3.28 |
| H₂O, split | 0.42 | H–O 0.97, O–Cr 1.75 |

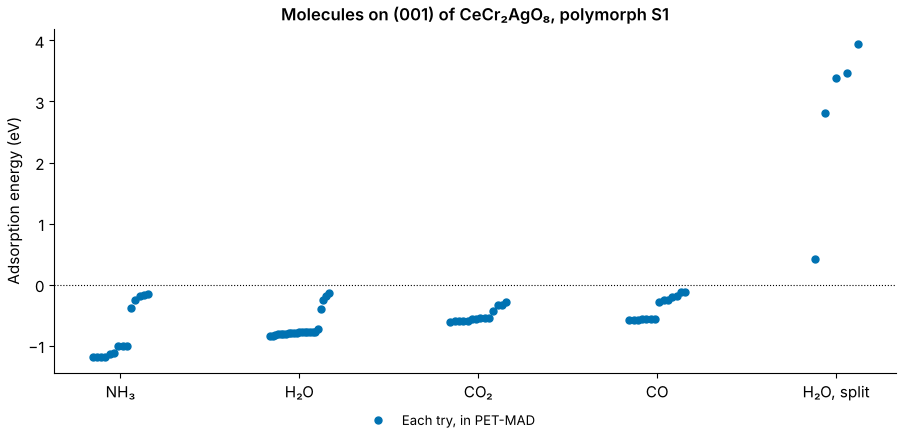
The adsorption energy at the end of each try that counts. Below zero the molecule is bound.

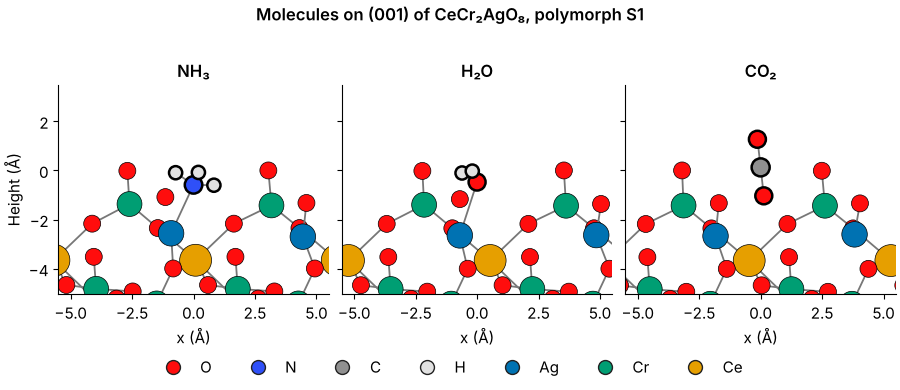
The geometries of the most strongly bound molecules in PET-MAD, seen along y, with a slice of the slab 7.2 Å deep. The molecule's atoms have heavy outlines and are drawn in front, and heights are from the face's outermost atom, which can lie outside the slice.

## Limits

These are static energies at 0 K for one molecule in each cell, with no zero-point energy or entropy. No barrier to splitting was calculated, and a search from random starts can miss the lowest site. Molecules with a spin, such as O₂, were left out, as PET-MAD has none. CO₂ was only started straight, and its lowest try stayed nearly so. Bent and bonded to the face, it might bind far more strongly. No try has a value in DFT, so these have no error bar.

## Warnings and later runs

These are from the report's output for this calculation, and apply here too.

PET-MAD usually overbinds CO₂. On other faces, DFT bound it more weakly in 95% of 257 checks, by a median of 0.15 eV, or 28%.
